# The search for the structures of CsRbAgBrF2

The nominal charges in CsRbAgBrF2 are Cs +1, Rb +1, Ag +1, Br -1 and F -1. A search relaxed 30597 starts, in cells of up to 60 atoms, and found 2805 distinct states, numbered from the lowest. These energies come from a learned interatomic potential, not from DFT, and are for static structures at zero pressure. They are in meV per atom above the lowest state. A structure is given by its space group, its conventional cell in Å and degrees, and one atom of each site, with its Wyckoff position and fractional coordinates. Wave vectors and meshes refer to the primitive cell that was calculated, which isn't always the one printed. An atom's neighbours are those within 1.2 times the distance of its nearest, with each distance scaled by the two atoms' covalent radii, and any within the sum of those radii.

## The course of the search

Of the states, 30 lie within 5 meV/atom of the lowest, 124 within 10, 674 within 25, 1743 within 50 and 2796 within 100. After the first search, 3 more lineages each began from starts of their own, and then all were merged. Before the merger the first search ended at 0.0 meV/atom, and the others at 0.0, 0.0 and +8.7. Of the single starts from known types or random cells, 3 relaxed straight to the lowest state, or were merged with one that did; a search can also get there by changing other states. Within 50 meV/atom of it, starts reached 1743 states, 1353 of them only once and 114 twice. By the Chao1 estimate about 7953 more in that range were missed.

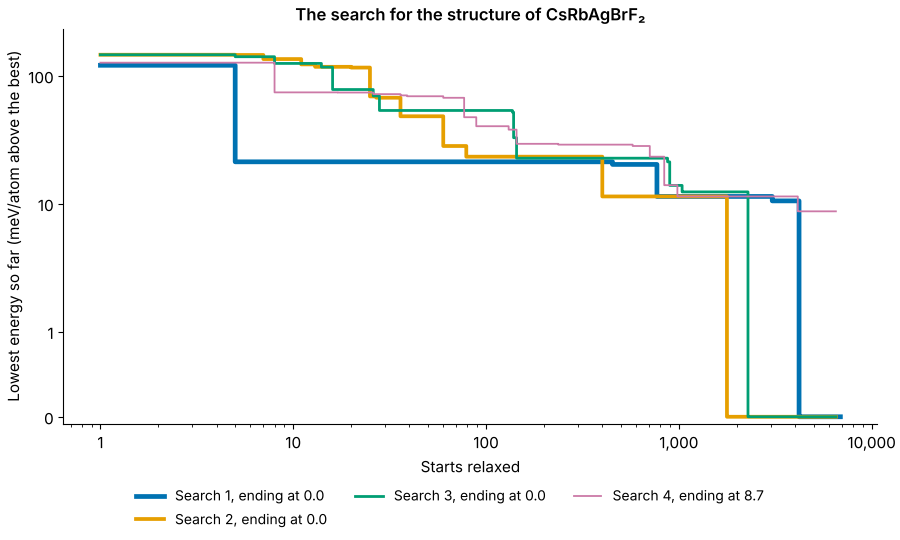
The lowest energy against the number of starts in 4 independent searches, which ended at 0.0, 0.0, 0.0 and 8.7 meV/atom above the lowest state. They were then merged, and 3,960 more starts, not shown, found nothing lower. The energy axis is linear up to 1 meV/atom and logarithmic above.

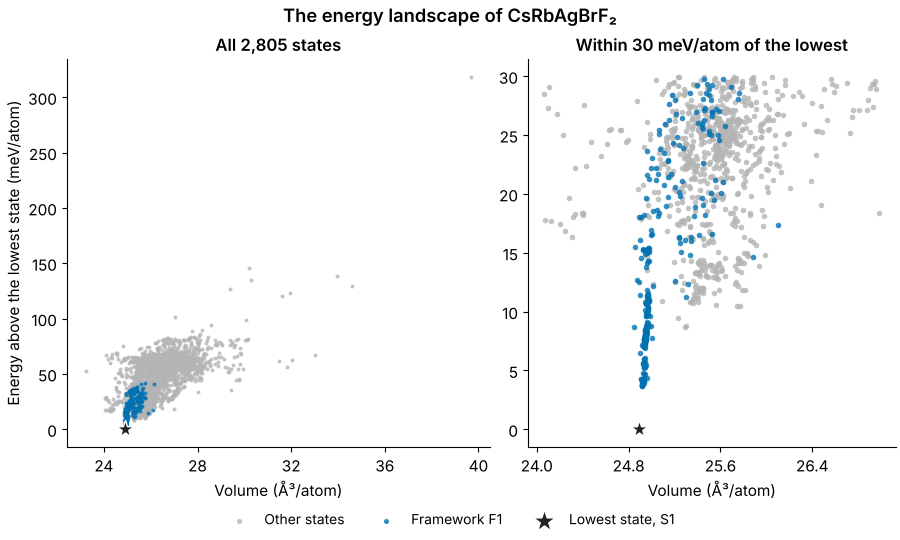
The energy and volume of the 2,805 states that the search relaxed fully, of which 1,004 lie within 30 meV/atom of the lowest. The lowest, S1, has space group Pmmn and 24.89 Å³/atom. Only the lower starts were followed to the end, so high states are under-counted. A framework's colour marks any state that loosely matches its geometry, in a cell of any size.

## The low-lying structures

S1, with 12 atoms in the cell that was calculated:
Pmmn (origin choice 1); a 4.311, b 6.594, c 10.505, α 90.0, β 90.0, γ 90.0
Cs 2b 0.500 0.000 0.778
Rb 2a 0.000 0.000 0.445
Ag 2b 0.000 0.500 0.810
Br 2a 0.500 0.500 0.946
F 4e 0.000 0.257 0.648
Cs has 8 Br/F at 3.07–3.74 Å; Rb has 6 F at 2.72–2.86 Å; Ag has 4 Br/F at 2.34–2.59 Å.
Volume 24.89 Å³/atom. Energy 0.0 meV/atom.
By those neighbours, the Cs polyhedra share corners, edges and faces with one another and form sheets; the Rb polyhedra share edges with one another and form sheets; the Ag polyhedra share corners with one another and form chains. All the bonds between cations and anions together form a three-dimensional network.

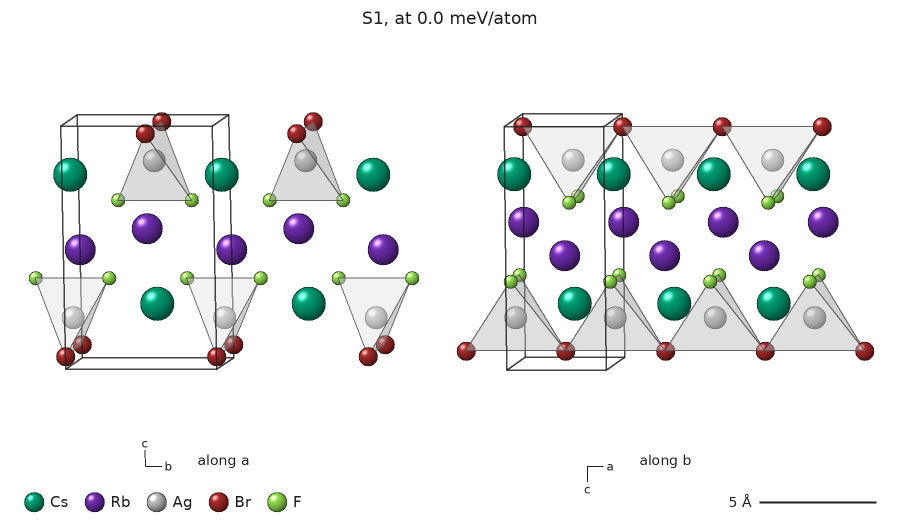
S1, at 0.0 meV/atom, seen along a (left) and along b (right), with its conventional cell outlined. Polyhedra are drawn round Ag, and the bonds of Cs and Rb are left out.

S2, with 48 atoms in the cell that was calculated:
P1; a 7.881, b 10.512, c 14.523, α 90.0, β 96.2, γ 90.1
Cs 0.013 0.219 0.375
Cs 0.265 0.779 0.628
Cs 0.264 0.221 0.123
Cs 0.515 0.779 0.373
Cs 0.514 0.221 0.875
Cs 0.890 0.558 0.501
Cs 0.764 0.779 0.122
Cs 0.765 0.218 0.625
Rb 0.389 0.443 0.500
Rb 0.140 0.554 0.246
Rb 0.014 0.777 0.876
Rb 0.639 0.443 0.248
Rb 0.390 0.556 0.999
Rb 0.890 0.446 0.998
Rb 0.637 0.555 0.753
Rb 0.139 0.446 0.751
Ag 0.514 0.811 0.875
Ag 0.507 0.186 0.372
Ag 0.764 0.812 0.628
Ag 0.766 0.189 0.122
Ag 0.018 0.810 0.372
Ag 0.014 0.189 0.874
Ag 0.264 0.810 0.125
Ag 0.268 0.185 0.629
Br 0.643 0.948 0.753
Br 0.890 0.050 0.998
Br 0.890 0.941 0.499
Br 0.137 0.048 0.752
Br 0.141 0.948 0.248
Br 0.389 0.052 0.501
Br 0.382 0.946 0.998
Br 0.640 0.054 0.248
F 0.206 0.649 0.430
F 0.835 0.650 0.307
F 0.946 0.351 0.184
F 0.330 0.351 0.313
F 0.446 0.647 0.184
F 0.083 0.651 0.057
F 0.197 0.352 0.935
F 0.583 0.352 0.063
F 0.703 0.652 0.934
F 0.326 0.651 0.817
F 0.446 0.351 0.687
F 0.832 0.351 0.813
F 0.945 0.655 0.699
F 0.573 0.651 0.570
F 0.692 0.346 0.434
F 0.086 0.345 0.566
Cs has 7 or 8 Br/F at 2.83–4.02 Å; Rb has 6 or 8 Br/F at 2.72–3.73 Å; Ag has 4 Br/F at 2.33–2.59 Å.
Volume 24.92 Å³/atom. Energy +3.7 meV/atom.
By those neighbours, the Cs polyhedra share corners, edges and faces with one another and form a three-dimensional network; the Rb polyhedra share corners and edges with one another and form sheets; the Ag polyhedra share corners with one another and form chains. All the bonds between cations and anions together form a three-dimensional network.

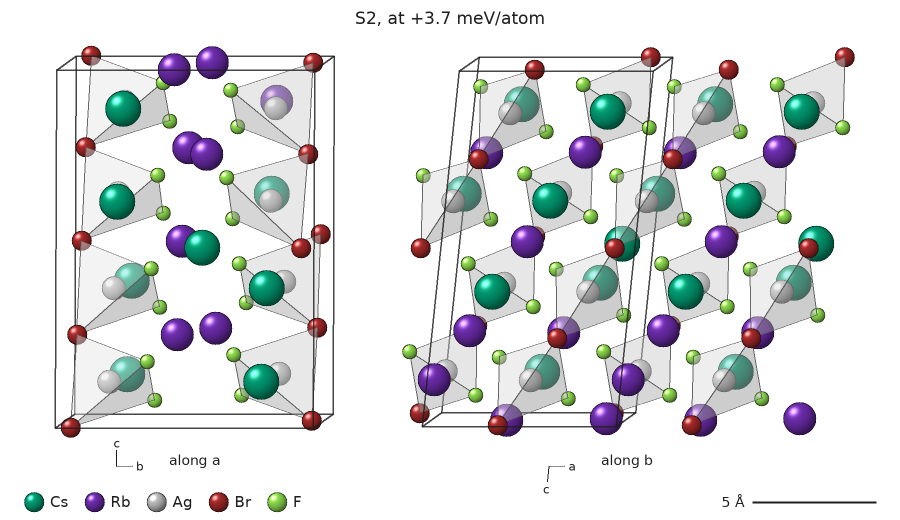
S2, at +3.7 meV/atom, seen along a (left) and along b (right), with its conventional cell outlined. Polyhedra are drawn round Ag, and the bonds of Cs and Rb are left out.

S3, with 48 atoms in the cell that was calculated:
Cm; a 26.375, b 8.625, c 10.513, α 90.0, β 90.1, γ 90.0
Cs 2a 0.874 0.000 0.441
Cs 2a 0.750 0.000 0.221
Cs 4b 0.875 0.751 0.780
Cs 2a 0.501 0.500 0.220
Cs 4b 0.626 0.250 0.779
Cs 2a 0.501 0.000 0.220
Rb 4b 0.750 0.748 0.555
Rb 4b 0.501 0.249 0.554
Rb 2a 0.626 0.500 0.445
Rb 2a 0.875 0.500 0.445
Rb 2a 0.750 0.500 0.222
Rb 2a 0.626 0.000 0.444
Ag 4b 0.874 0.746 0.188
Ag 2a 0.748 0.000 0.816
Ag 4b 0.626 0.250 0.189
Ag 2a 0.502 0.500 0.812
Ag 2a 0.751 0.500 0.813
Ag 2a 0.501 0.000 0.809
Br 2a 0.876 0.000 0.057
Br 4b 0.750 0.748 0.951
Br 2a 0.627 0.500 0.054
Br 4b 0.501 0.249 0.946
Br 2a 0.874 0.500 0.049
Br 2a 0.625 0.000 0.054
F 4b 0.811 0.733 0.345
F 4b 0.937 0.742 0.348
F 2a 0.941 0.000 0.652
F 2a 0.809 0.000 0.655
F 4b 0.565 0.251 0.352
F 4b 0.687 0.255 0.350
F 2a 0.690 0.500 0.650
F 2a 0.562 0.500 0.647
F 2a 0.940 0.500 0.648
F 2a 0.811 0.500 0.650
F 2a 0.690 0.000 0.648
F 2a 0.561 0.000 0.647
Cs has 7 or 8 Br/F at 2.83–4.03 Å; Rb has 6 or 8 Br/F at 2.72–3.74 Å; Ag has 4 Br/F at 2.33–2.59 Å.
Volume 24.91 Å³/atom. Energy +3.7 meV/atom.
By those neighbours, the Cs polyhedra share corners, edges and faces with one another and form a three-dimensional network; the Rb polyhedra share corners and edges with one another and form sheets; the Ag polyhedra share corners with one another and form chains. All the bonds between cations and anions together form a three-dimensional network.

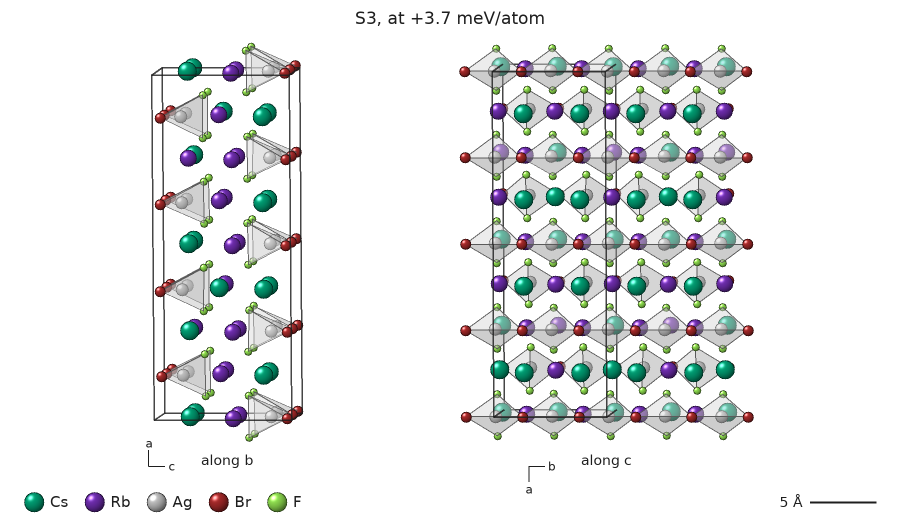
S3, at +3.7 meV/atom, seen along b (left) and along c (right), with its conventional cell outlined. Polyhedra are drawn round Ag, and the bonds of Cs and Rb are left out.

S4, with 48 atoms in the cell that was calculated:
Cm; a 21.027, b 8.625, c 16.865, α 90.0, β 128.5, γ 90.0
Cs 2a 0.098 0.500 0.002
Cs 4b 0.443 0.750 0.250
Cs 2a 0.348 0.500 0.500
Cs 4b 0.693 0.751 0.751
Cs 2a 0.864 0.500 0.753
Cs 2a 0.346 0.000 0.498
Rb 4b 0.680 0.249 0.500
Rb 2a 0.860 0.000 0.751
Rb 4b 0.430 0.747 0.001
Rb 2a 0.609 0.500 0.249
Rb 2a 0.097 0.000 0.001
Rb 2a 0.611 0.000 0.250
Ag 4b 0.489 0.745 0.752
Ag 2a 0.553 0.000 0.500
Ag 4b 0.237 0.250 0.249
Ag 2a 0.300 0.500 0.001
Ag 2a 0.550 0.500 0.498
Ag 2a 0.303 0.000 0.005
Br 2a 0.560 0.500 0.754
Br 4b 0.484 0.249 0.500
Br 2a 0.304 0.000 0.247
Br 4b 0.233 0.751 0.001
Br 2a 0.554 0.000 0.750
Br 2a 0.306 0.500 0.251
F 4b 0.474 0.732 0.878
F 4b 0.347 0.741 0.627
F 2a 0.442 0.500 0.122
F 2a 0.573 0.500 0.378
F 4b 0.216 0.249 0.370
F 4b 0.096 0.245 0.127
F 2a 0.692 0.500 0.620
F 2a 0.822 0.500 0.882
F 2a 0.445 0.000 0.123
F 2a 0.574 0.000 0.379
F 2a 0.694 0.000 0.622
F 2a 0.821 0.000 0.880
Cs has 7 or 8 Br/F at 2.82–4.02 Å; Rb has 6 or 8 Br/F at 2.72–3.74 Å; Ag has 4 Br/F at 2.33–2.59 Å.
Volume 24.92 Å³/atom. Energy +3.7 meV/atom.
By those neighbours, the Cs polyhedra share corners, edges and faces with one another and form a three-dimensional network; the Rb polyhedra share corners and edges with one another and form sheets; the Ag polyhedra share corners with one another and form chains. All the bonds between cations and anions together form a three-dimensional network.

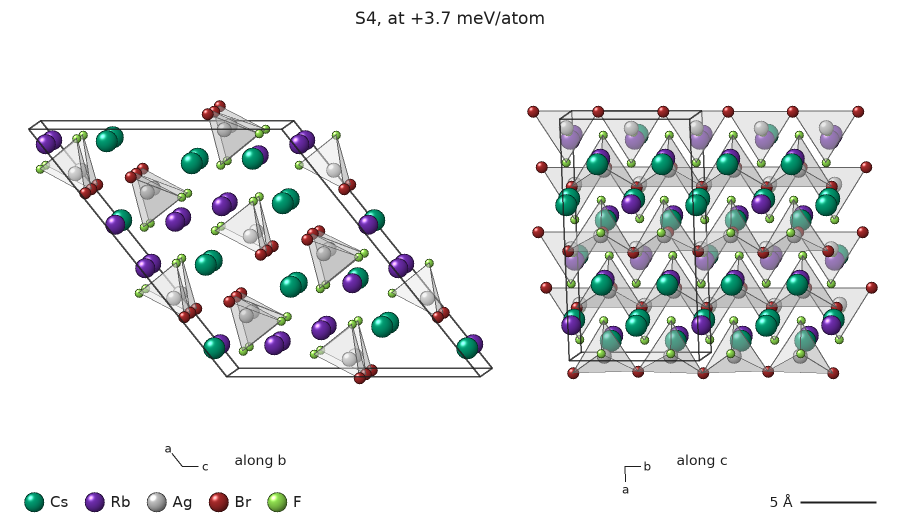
S4, at +3.7 meV/atom, seen along b (left) and along c (right), with its conventional cell outlined. Polyhedra are drawn round Ag, and the bonds of Cs and Rb are left out.

S5, with 48 atoms in the cell that was calculated:
P1; a 7.882, b 11.365, c 14.521, α 70.3, β 83.8, γ 77.9
Cs 0.360 0.221 0.320
Cs 0.611 0.220 0.570
Cs 0.972 0.778 0.428
Cs 0.861 0.219 0.820
Cs 0.220 0.780 0.679
Cs 0.900 0.559 0.862
Cs 0.469 0.780 0.933
Cs 0.111 0.220 0.071
Rb 0.152 0.556 0.114
Rb 0.928 0.445 0.388
Rb 0.721 0.777 0.183
Rb 0.401 0.555 0.361
Rb 0.180 0.443 0.639
Rb 0.651 0.554 0.609
Rb 0.429 0.445 0.889
Rb 0.679 0.447 0.140
Ag 0.866 0.188 0.326
Ag 0.211 0.811 0.174
Ag 0.119 0.189 0.577
Ag 0.464 0.810 0.422
Ag 0.376 0.185 0.829
Ag 0.710 0.811 0.670
Ag 0.614 0.188 0.081
Ag 0.962 0.813 0.925
Br 0.026 0.054 0.486
Br 0.049 0.948 0.017
Br 0.277 0.054 0.737
Br 0.312 0.946 0.262
Br 0.531 0.049 0.989
Br 0.551 0.948 0.512
Br 0.778 0.048 0.237
Br 0.804 0.942 0.764
F 0.009 0.350 0.226
F 0.645 0.350 0.348
F 0.684 0.650 0.396
F 0.064 0.651 0.272
F 0.259 0.352 0.476
F 0.896 0.351 0.597
F 0.933 0.650 0.645
F 0.323 0.647 0.523
F 0.512 0.350 0.727
F 0.151 0.346 0.849
F 0.193 0.652 0.908
F 0.561 0.651 0.768
F 0.395 0.353 0.099
F 0.757 0.347 0.980
F 0.440 0.651 0.155
F 0.820 0.656 0.036
Cs has 7 or 8 Br/F at 2.82–4.02 Å; Rb has 6 or 8 Br/F at 2.72–3.72 Å; Ag has 4 Br/F at 2.33–2.59 Å.
Volume 24.92 Å³/atom. Energy +3.7 meV/atom.
By those neighbours, the Cs polyhedra share corners, edges and faces with one another and form a three-dimensional network; the Rb polyhedra share corners and edges with one another and form sheets; the Ag polyhedra share corners with one another and form chains. All the bonds between cations and anions together form a three-dimensional network.

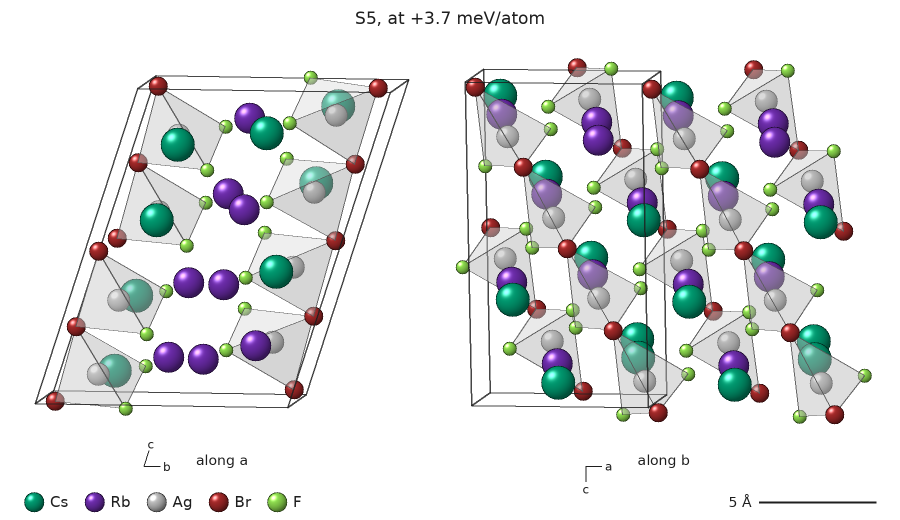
S5, at +3.7 meV/atom, seen along a (left) and along b (right), with its conventional cell outlined. Polyhedra are drawn round Ag, and the bonds of Cs and Rb are left out.

S6, with 48 atoms in the cell that was calculated:
P1; a 7.882, b 13.134, c 13.141, α 106.3, β 103.9, γ 103.9
Cs 0.503 0.239 0.019
Cs 0.502 0.266 0.486
Cs 0.751 0.223 0.782
Cs 0.999 0.984 0.764
Cs 0.000 0.016 0.235
Cs 0.500 0.734 0.512
Cs 0.501 0.767 0.987
Cs 0.999 0.516 0.736
Rb 0.250 0.279 0.723
Rb 0.751 0.027 0.472
Rb 0.247 0.970 0.524
Rb 0.250 0.778 0.222
Rb 0.750 0.723 0.278
Rb 0.002 0.489 0.265
Rb 0.752 0.531 0.975
Rb 0.255 0.477 0.031
Ag 0.492 0.534 0.719
Ag 0.496 0.968 0.778
Ag 0.004 0.280 0.467
Ag 0.003 0.720 0.530
Ag 0.504 0.033 0.221
Ag 0.501 0.471 0.281
Ag 0.001 0.782 0.970
Ag 0.004 0.223 0.034
Br 0.750 0.030 0.971
Br 0.248 0.475 0.524
Br 0.248 0.775 0.724
Br 0.752 0.226 0.276
Br 0.756 0.526 0.471
Br 0.251 0.976 0.028
Br 0.249 0.281 0.229
Br 0.750 0.725 0.778
F 0.619 0.394 0.740
F 0.613 0.982 0.633
F 0.379 0.512 0.863
F 0.364 0.106 0.756
F 0.123 0.139 0.490
F 0.116 0.733 0.383
F 0.882 0.261 0.608
F 0.880 0.862 0.509
F 0.622 0.890 0.241
F 0.631 0.493 0.143
F 0.380 0.011 0.361
F 0.372 0.610 0.260
F 0.122 0.641 0.990
F 0.137 0.246 0.897
F 0.879 0.762 0.112
F 0.894 0.373 0.027
Cs has 7 or 8 Br/F at 2.83–4.02 Å; Rb has 6 or 8 Br/F at 2.72–3.71 Å; Ag has 4 Br/F at 2.33–2.59 Å.
Volume 24.92 Å³/atom. Energy +3.8 meV/atom.
By those neighbours, the Cs polyhedra share corners, edges and faces with one another and form a three-dimensional network; the Rb polyhedra share corners and edges with one another and form sheets; the Ag polyhedra share corners with one another and form chains. All the bonds between cations and anions together form a three-dimensional network.

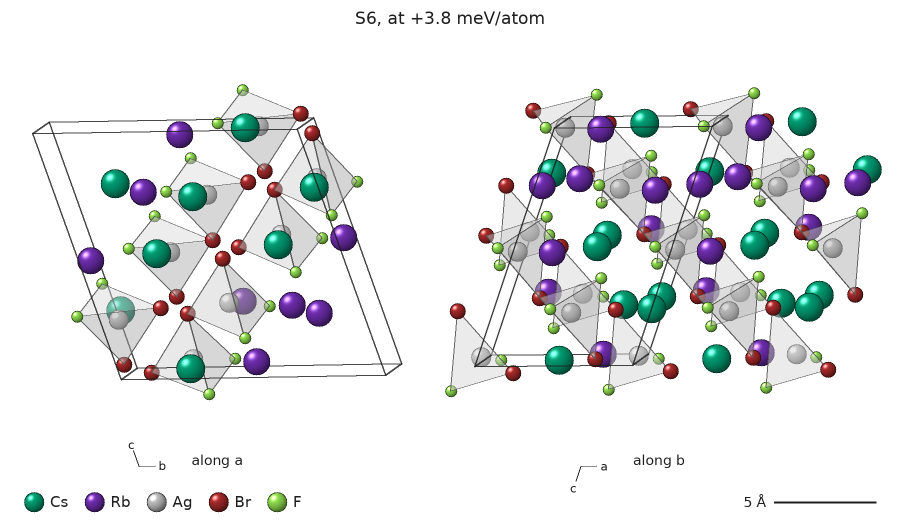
S6, at +3.8 meV/atom, seen along a (left) and along b (right), with its conventional cell outlined. Polyhedra are drawn round Ag, and the bonds of Cs and Rb are left out.

S7, with 48 atoms in the cell that was calculated:
P1; a 4.310, b 6.599, c 42.050, α 90.2, β 90.0, γ 90.0
Cs 0.419 0.500 0.944
Cs 0.920 0.001 0.305
Cs 0.920 0.001 0.055
Cs 0.419 0.502 0.444
Cs 0.919 0.997 0.806
Cs 0.421 0.503 0.194
Cs 0.919 0.000 0.555
Cs 0.418 0.001 0.641
Rb 0.918 0.498 0.861
Rb 0.419 0.002 0.388
Rb 0.418 0.504 0.697
Rb 0.918 0.501 0.613
Rb 0.421 0.002 0.138
Rb 0.920 0.501 0.361
Rb 0.419 0.999 0.888
Rb 0.920 0.502 0.111
Ag 0.418 0.497 0.797
Ag 0.919 0.003 0.452
Ag 0.418 0.500 0.547
Ag 0.921 0.004 0.202
Ag 0.421 0.500 0.297
Ag 0.919 0.000 0.952
Ag 0.420 0.501 0.047
Ag 0.919 0.006 0.705
Br 0.419 0.001 0.486
Br 0.918 0.495 0.762
Br 0.420 0.002 0.236
Br 0.918 0.501 0.513
Br 0.419 0.001 0.986
Br 0.921 0.501 0.263
Br 0.419 0.994 0.738
Br 0.920 0.501 0.013
F 0.420 0.744 0.337
F 0.919 0.242 0.912
F 0.419 0.256 0.838
F 0.919 0.759 0.411
F 0.420 0.744 0.087
F 0.919 0.264 0.667
F 0.419 0.261 0.587
F 0.921 0.760 0.161
F 0.419 0.740 0.838
F 0.919 0.245 0.411
F 0.420 0.258 0.337
F 0.919 0.757 0.912
F 0.418 0.740 0.587
F 0.921 0.246 0.161
F 0.420 0.258 0.087
F 0.918 0.742 0.667
Cs has 7 or 8 Br/F at 2.84–4.09 Å; Rb has 6 or 8 Br/F at 2.72–3.79 Å; Ag has 3 or 4 Br/F at 2.33–2.59 Å (uncounted ones from 2.37).
Volume 24.92 Å³/atom. Energy +3.9 meV/atom.
By those neighbours, the Cs polyhedra share corners, edges and faces with one another and form sheets; the Rb polyhedra share corners, edges and faces with one another and form sheets; the Ag polyhedra share corners with one another and form chains. All the bonds between cations and anions together form a three-dimensional network.

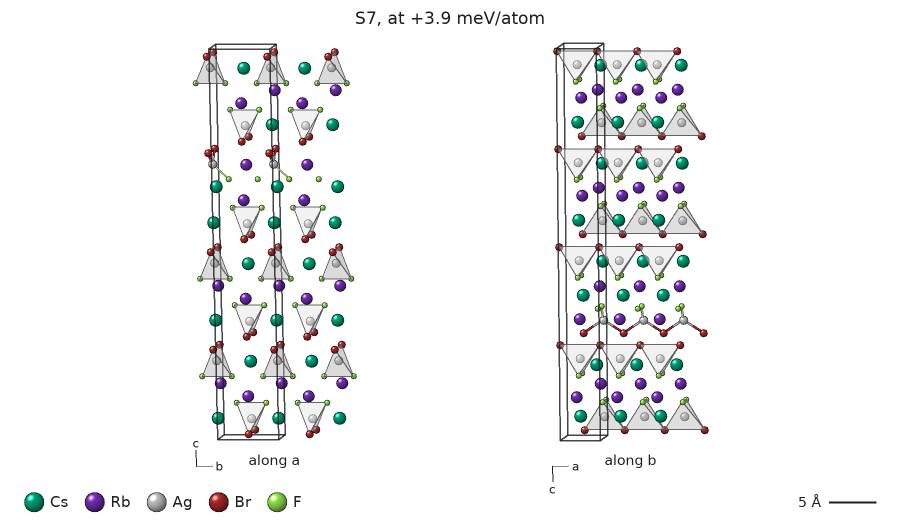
S7, at +3.9 meV/atom, seen along a (left) and along b (right), with its conventional cell outlined. Polyhedra are drawn round Ag where four to nine neighbours enclose it, and the bonds of Cs and Rb are left out.

S8, with 48 atoms in the cell that was calculated:
P1; a 7.875, b 10.514, c 14.531, α 90.1, β 96.1, γ 90.1
Cs 0.621 0.217 0.875
Cs 0.375 0.780 0.625
Cs 0.873 0.223 0.625
Cs 0.624 0.780 0.377
Cs 0.124 0.223 0.376
Cs 0.501 0.560 0.000
Cs 0.874 0.780 0.126
Cs 0.374 0.218 0.124
Rb 0.999 0.446 0.999
Rb 0.748 0.556 0.749
Rb 0.123 0.780 0.873
Rb 0.247 0.447 0.751
Rb 0.999 0.555 0.502
Rb 0.499 0.444 0.501
Rb 0.248 0.554 0.251
Rb 0.749 0.444 0.250
Ag 0.629 0.814 0.873
Ag 0.115 0.186 0.873
Ag 0.877 0.810 0.625
Ag 0.370 0.189 0.628
Ag 0.124 0.809 0.376
Ag 0.624 0.190 0.375
Ag 0.371 0.812 0.129
Ag 0.882 0.185 0.125
Br 0.756 0.949 0.750
Br 0.998 0.046 0.998
Br 0.999 0.948 0.500
Br 0.247 0.049 0.751
Br 0.247 0.949 0.253
Br 0.498 0.057 0.501
Br 0.490 0.940 0.998
Br 0.748 0.054 0.250
F 0.825 0.657 0.928
F 0.437 0.656 0.810
F 0.553 0.352 0.687
F 0.938 0.351 0.814
F 0.056 0.652 0.691
F 0.694 0.647 0.565
F 0.806 0.353 0.436
F 0.190 0.353 0.566
F 0.305 0.647 0.437
F 0.942 0.647 0.315
F 0.058 0.351 0.185
F 0.442 0.351 0.314
F 0.554 0.651 0.193
F 0.183 0.653 0.066
F 0.301 0.346 0.935
F 0.697 0.345 0.065
Cs has 7 or 8 Br/F at 2.84–4.00 Å; Rb has 6 or 8 Br/F at 2.72–3.70 Å; Ag has 3 or 4 Br/F at 2.33–2.59 Å (uncounted ones from 2.36).
Volume 24.92 Å³/atom. Energy +3.9 meV/atom.
By those neighbours, the Cs polyhedra share corners, edges and faces with one another and form a three-dimensional network; the Rb polyhedra share corners and edges with one another and form sheets; the Ag polyhedra share corners with one another and form chains. All the bonds between cations and anions together form a three-dimensional network.

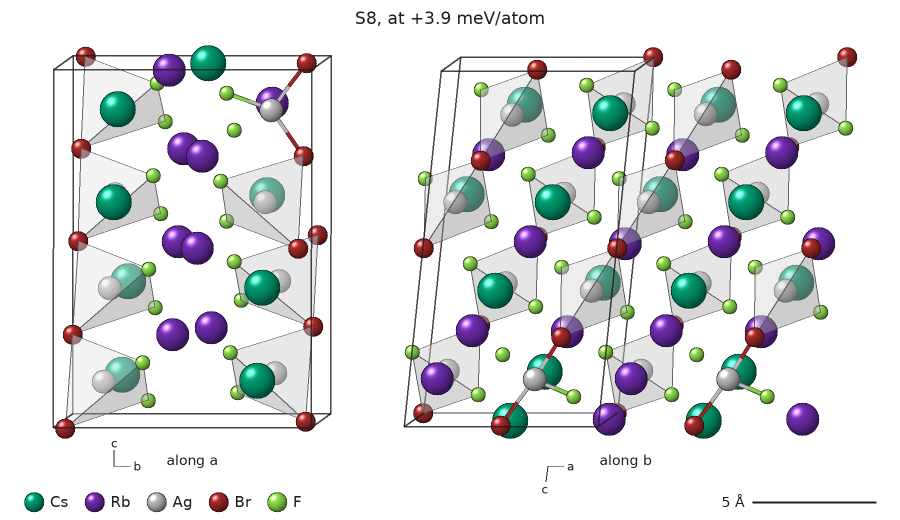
S8, at +3.9 meV/atom, seen along a (left) and along b (right), with its conventional cell outlined. Polyhedra are drawn round Ag where four to nine neighbours enclose it, and the bonds of Cs and Rb are left out.

S9, with 48 atoms in the cell that was calculated:
P1; a 7.876, b 11.361, c 14.535, α 70.2, β 83.9, γ 78.0
Cs 0.680 0.780 0.137
Cs 0.322 0.219 0.277
Cs 0.934 0.776 0.388
Cs 0.570 0.220 0.525
Cs 0.183 0.779 0.637
Cs 0.393 0.440 0.848
Cs 0.430 0.782 0.887
Cs 0.821 0.221 0.777
Rb 0.112 0.553 0.069
Rb 0.640 0.445 0.097
Rb 0.069 0.220 0.030
Rb 0.362 0.554 0.318
Rb 0.890 0.444 0.344
Rb 0.612 0.556 0.567
Rb 0.139 0.444 0.595
Rb 0.864 0.555 0.820
Ag 0.584 0.186 0.038
Ag 0.171 0.810 0.129
Ag 0.830 0.189 0.285
Ag 0.423 0.811 0.377
Ag 0.076 0.190 0.534
Ag 0.681 0.812 0.628
Ag 0.326 0.188 0.783
Ag 0.920 0.815 0.882
Br 0.746 0.050 0.195
Br 0.012 0.953 0.972
Br 0.988 0.052 0.444
Br 0.264 0.948 0.218
Br 0.236 0.053 0.692
Br 0.517 0.944 0.470
Br 0.478 0.059 0.945
Br 0.764 0.948 0.721
F 0.741 0.344 0.944
F 0.354 0.344 0.062
F 0.646 0.648 0.358
F 0.031 0.647 0.230
F 0.971 0.348 0.179
F 0.607 0.352 0.305
F 0.899 0.647 0.610
F 0.283 0.648 0.480
F 0.219 0.352 0.432
F 0.855 0.353 0.553
F 0.142 0.655 0.860
F 0.536 0.653 0.729
F 0.099 0.347 0.806
F 0.469 0.349 0.678
F 0.394 0.648 0.108
F 0.780 0.650 0.981
Cs has 7 or 8 Br/F at 2.83–4.01 Å; Rb has 6 or 8 Br/F at 2.72–3.68 Å; Ag has 3 or 4 Br/F at 2.33–2.59 Å (uncounted ones from 2.36).
Volume 24.93 Å³/atom. Energy +3.9 meV/atom.
By those neighbours, the Cs polyhedra share corners, edges and faces with one another and form a three-dimensional network; the Rb polyhedra share corners and edges with one another and form sheets; the Ag polyhedra share corners with one another and form chains. All the bonds between cations and anions together form a three-dimensional network.

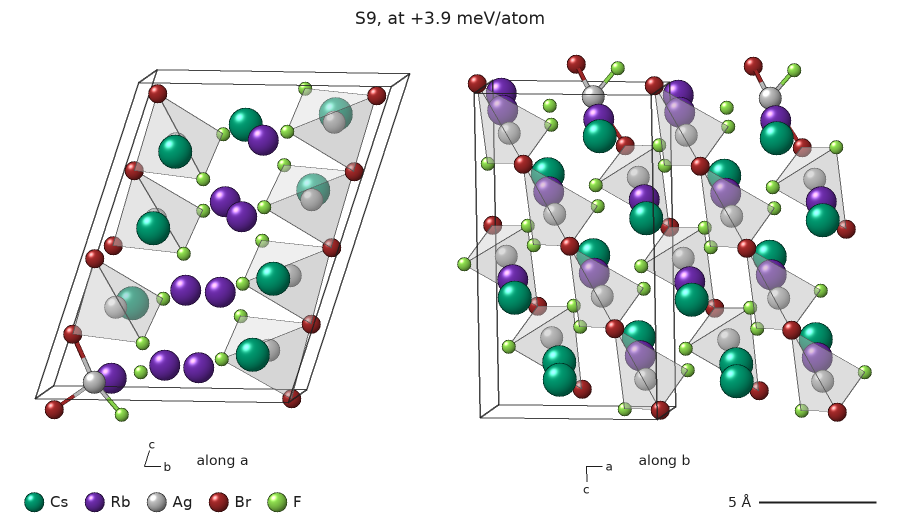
S9, at +3.9 meV/atom, seen along a (left) and along b (right), with its conventional cell outlined. Polyhedra are drawn round Ag where four to nine neighbours enclose it, and the bonds of Cs and Rb are left out.

S10, with 48 atoms in the cell that was calculated:
P1; a 7.879, b 11.366, c 14.529, α 70.3, β 83.8, γ 78.0
Cs 0.721 0.781 0.182
Cs 0.613 0.220 0.568
Cs 0.970 0.781 0.428
Cs 0.862 0.218 0.819
Cs 0.220 0.780 0.677
Cs 0.900 0.560 0.859
Cs 0.471 0.779 0.932
Cs 0.110 0.222 0.071
Rb 0.154 0.555 0.115
Rb 0.930 0.444 0.388
Rb 0.360 0.224 0.319
Rb 0.402 0.553 0.361
Rb 0.180 0.444 0.636
Rb 0.652 0.553 0.609
Rb 0.429 0.444 0.889
Rb 0.680 0.444 0.141
Ag 0.870 0.189 0.328
Ag 0.216 0.812 0.175
Ag 0.124 0.188 0.577
Ag 0.462 0.809 0.422
Ag 0.374 0.187 0.826
Ag 0.706 0.813 0.667
Ag 0.611 0.188 0.079
Ag 0.965 0.812 0.925
Br 0.033 0.054 0.485
Br 0.056 0.947 0.015
Br 0.279 0.051 0.736
Br 0.304 0.952 0.264
Br 0.529 0.053 0.986
Br 0.550 0.952 0.508
Br 0.770 0.056 0.238
Br 0.806 0.940 0.764
F 0.018 0.349 0.230
F 0.640 0.349 0.346
F 0.685 0.647 0.401
F 0.073 0.649 0.275
F 0.263 0.348 0.471
F 0.899 0.350 0.597
F 0.932 0.652 0.643
F 0.322 0.647 0.522
F 0.512 0.351 0.725
F 0.151 0.347 0.847
F 0.195 0.651 0.907
F 0.560 0.652 0.766
F 0.395 0.350 0.105
F 0.756 0.348 0.979
F 0.437 0.649 0.153
F 0.823 0.651 0.031
Cs has 7 or 8 Br/F at 2.83–4.00 Å; Rb has 6 or 8 Br/F at 2.72–3.71 Å; Ag has 4 Br/F at 2.33–2.60 Å.
Volume 24.93 Å³/atom. Energy +4.0 meV/atom.
By those neighbours, the Cs polyhedra share corners, edges and faces with one another and form a three-dimensional network; the Rb polyhedra share corners and edges with one another and form sheets; the Ag polyhedra share corners with one another and form chains. All the bonds between cations and anions together form a three-dimensional network.

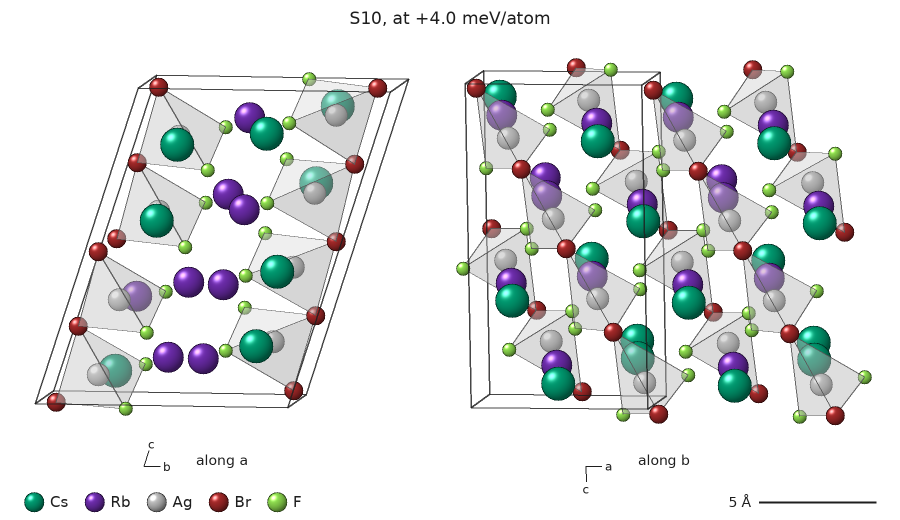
S10, at +4.0 meV/atom, seen along a (left) and along b (right), with its conventional cell outlined. Polyhedra are drawn round Ag, and the bonds of Cs and Rb are left out.

S11, with 48 atoms in the cell that was calculated:
P1; a 7.877, b 11.362, c 14.528, α 70.2, β 83.8, γ 78.0
Cs 0.681 0.779 0.139
Cs 0.320 0.221 0.276
Cs 0.932 0.778 0.386
Cs 0.572 0.220 0.528
Cs 0.181 0.779 0.636
Cs 0.862 0.558 0.819
Cs 0.431 0.780 0.889
Cs 0.821 0.219 0.779
Rb 0.113 0.552 0.070
Rb 0.640 0.443 0.097
Rb 0.070 0.220 0.028
Rb 0.363 0.554 0.319
Rb 0.890 0.444 0.346
Rb 0.611 0.554 0.567
Rb 0.140 0.444 0.597
Rb 0.391 0.443 0.848
Ag 0.574 0.185 0.039
Ag 0.174 0.808 0.130
Ag 0.829 0.189 0.286
Ag 0.421 0.810 0.378
Ag 0.079 0.189 0.535
Ag 0.671 0.811 0.628
Ag 0.333 0.186 0.785
Ag 0.927 0.814 0.883
Br 0.745 0.053 0.193
Br 0.015 0.952 0.973
Br 0.987 0.053 0.445
Br 0.263 0.949 0.219
Br 0.238 0.052 0.693
Br 0.513 0.947 0.469
Br 0.483 0.052 0.946
Br 0.766 0.941 0.723
F 0.726 0.343 0.941
F 0.348 0.347 0.054
F 0.645 0.647 0.359
F 0.033 0.646 0.232
F 0.971 0.347 0.180
F 0.607 0.351 0.305
F 0.894 0.651 0.602
F 0.282 0.647 0.480
F 0.220 0.351 0.434
F 0.857 0.351 0.555
F 0.155 0.652 0.864
F 0.522 0.650 0.726
F 0.112 0.342 0.813
F 0.470 0.351 0.684
F 0.396 0.646 0.110
F 0.783 0.653 0.988
Cs has 7 or 8 Br/F at 2.82–4.03 Å; Rb has 6 or 8 Br/F at 2.72–3.71 Å; Ag has 4 Br/F at 2.33–2.60 Å.
Volume 24.92 Å³/atom. Energy +4.0 meV/atom.
By those neighbours, the Cs polyhedra share corners, edges and faces with one another and form a three-dimensional network; the Rb polyhedra share corners and edges with one another and form sheets; the Ag polyhedra share corners with one another and form chains. All the bonds between cations and anions together form a three-dimensional network.

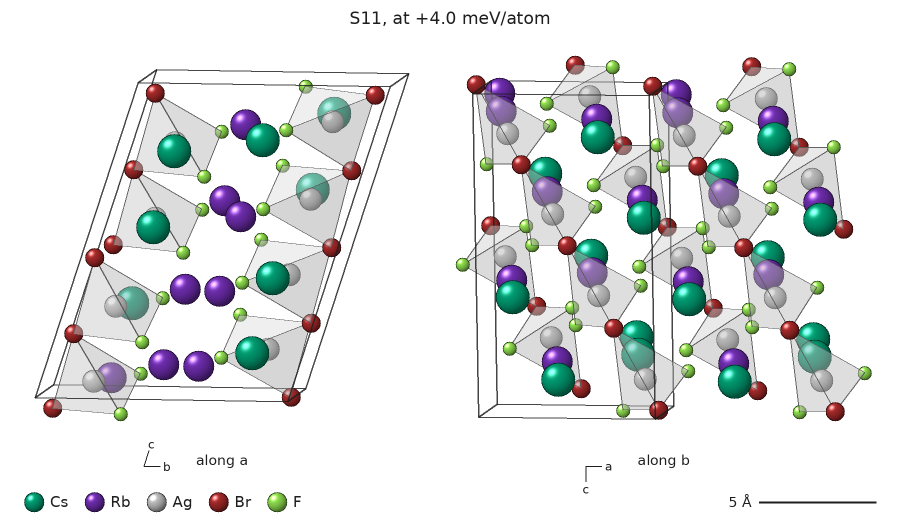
S11, at +4.0 meV/atom, seen along a (left) and along b (right), with its conventional cell outlined. Polyhedra are drawn round Ag, and the bonds of Cs and Rb are left out.

S12, with 48 atoms in the cell that was calculated:
P1; a 4.311, b 12.407, c 22.423, α 94.1, β 90.0, γ 90.0
Cs 0.501 0.416 0.805
Cs 0.000 0.708 0.069
Cs 0.499 0.205 0.236
Cs 0.501 0.164 0.053
Cs 0.998 0.463 0.321
Cs 0.999 0.208 0.570
Cs 0.499 0.668 0.555
Cs 0.000 0.958 0.819
Rb 0.001 0.666 0.888
Rb 0.501 0.459 0.986
Rb 0.000 0.417 0.138
Rb 0.998 0.164 0.389
Rb 0.498 0.958 0.485
Rb 0.499 0.913 0.306
Rb 0.000 0.916 0.638
Rb 0.500 0.708 0.736
Ag 0.001 0.268 0.922
Ag 0.501 0.856 0.952
Ag 0.000 0.012 0.172
Ag 0.499 0.615 0.202
Ag 0.998 0.768 0.422
Ag 0.498 0.358 0.455
Ag 0.999 0.517 0.672
Ag 0.500 0.107 0.702
Br 0.501 0.165 0.888
Br 0.001 0.958 0.985
Br 0.500 0.911 0.138
Br 0.999 0.717 0.238
Br 0.498 0.669 0.387
Br 0.998 0.462 0.487
Br 0.500 0.415 0.638
Br 0.000 0.209 0.736
F 0.001 0.450 0.901
F 0.001 0.330 0.023
F 0.500 0.548 0.101
F 0.501 0.674 0.972
F 0.000 0.195 0.147
F 0.999 0.060 0.275
F 0.498 0.300 0.354
F 0.499 0.433 0.223
F 0.997 0.949 0.400
F 0.998 0.830 0.523
F 0.500 0.046 0.601
F 0.498 0.174 0.473
F 0.999 0.700 0.652
F 0.001 0.578 0.773
F 0.501 0.796 0.850
F 0.500 0.925 0.722
Cs has 6 or 8 Br/F at 2.82–3.79 Å; Rb has 6 or 8 Br/F at 2.71–3.77 Å; Ag has 3 or 4 Br/F at 2.33–2.60 Å (uncounted ones from 2.38).
Volume 24.92 Å³/atom. Energy +4.0 meV/atom.
By those neighbours, the Cs polyhedra share corners, edges and faces with one another and form a three-dimensional network; the Rb polyhedra share corners, edges and faces with one another and form chains; the Ag polyhedra share corners with one another and form chains. All the bonds between cations and anions together form a three-dimensional network.

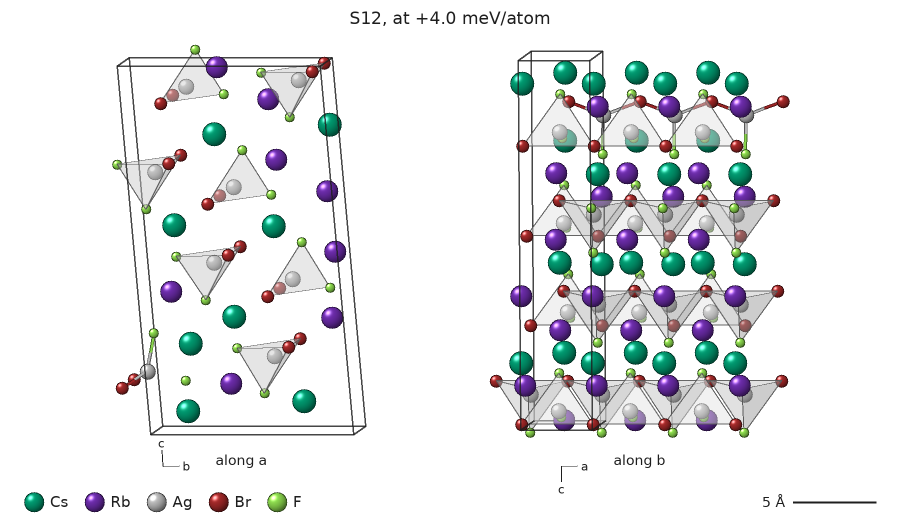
S12, at +4.0 meV/atom, seen along a (left) and along b (right), with its conventional cell outlined. Polyhedra are drawn round Ag where four to nine neighbours enclose it, and the bonds of Cs and Rb are left out.

S13, with 48 atoms in the cell that was calculated:
P1; a 7.879, b 13.133, c 13.145, α 106.3, β 103.9, γ 103.9
Cs 0.502 0.238 0.016
Cs 0.498 0.265 0.483
Cs 0.000 0.985 0.764
Cs 0.000 0.017 0.236
Cs 0.499 0.736 0.513
Cs 0.501 0.768 0.986
Cs 0.998 0.515 0.733
Cs 0.750 0.531 0.971
Rb 0.246 0.276 0.721
Rb 0.750 0.224 0.777
Rb 0.750 0.028 0.472
Rb 0.249 0.973 0.526
Rb 0.251 0.779 0.224
Rb 0.749 0.723 0.278
Rb 0.998 0.487 0.264
Rb 0.251 0.474 0.029
Ag 0.491 0.529 0.714
Ag 0.500 0.971 0.779
Ag 0.000 0.281 0.470
Ag 0.002 0.721 0.530
Ag 0.503 0.033 0.222
Ag 0.496 0.471 0.284
Ag 0.003 0.785 0.971
Ag 0.002 0.217 0.029
Br 0.749 0.026 0.972
Br 0.244 0.475 0.521
Br 0.250 0.778 0.723
Br 0.751 0.227 0.277
Br 0.754 0.527 0.472
Br 0.253 0.978 0.028
Br 0.244 0.280 0.225
Br 0.748 0.721 0.778
F 0.611 0.384 0.731
F 0.622 0.991 0.638
F 0.363 0.507 0.854
F 0.379 0.112 0.759
F 0.120 0.139 0.490
F 0.116 0.734 0.384
F 0.878 0.260 0.611
F 0.879 0.862 0.509
F 0.620 0.890 0.241
F 0.629 0.491 0.147
F 0.379 0.011 0.362
F 0.367 0.609 0.259
F 0.136 0.647 0.993
F 0.121 0.241 0.888
F 0.886 0.770 0.116
F 0.887 0.363 0.018
Cs has 7 or 8 Br/F at 2.82–4.03 Å; Rb has 6 or 8 Br/F at 2.72–3.70 Å; Ag has 4 Br/F at 2.33–2.60 Å.
Volume 24.92 Å³/atom. Energy +4.0 meV/atom.
By those neighbours, the Cs polyhedra share corners, edges and faces with one another and form a three-dimensional network; the Rb polyhedra share corners and edges with one another and form sheets; the Ag polyhedra share corners with one another and form chains. All the bonds between cations and anions together form a three-dimensional network.

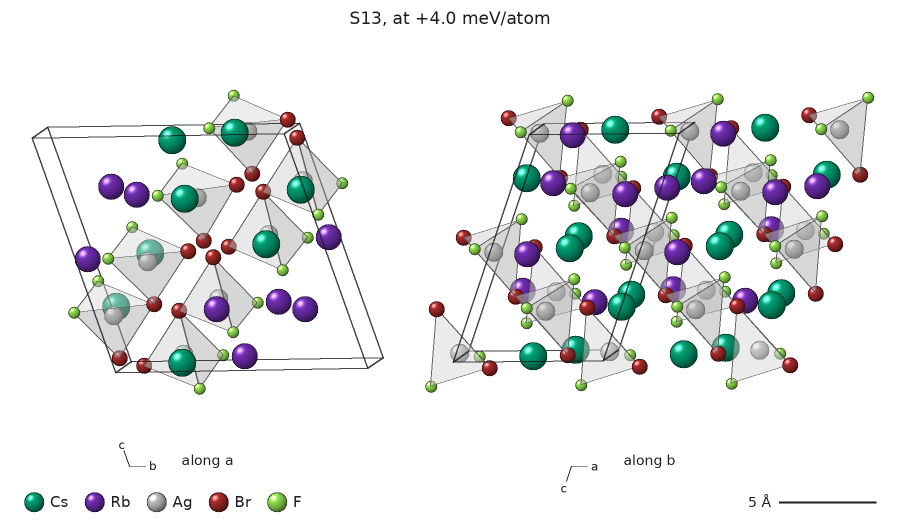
S13, at +4.0 meV/atom, seen along a (left) and along b (right), with its conventional cell outlined. Polyhedra are drawn round Ag, and the bonds of Cs and Rb are left out.

S14, with 48 atoms in the cell that was calculated:
P1; a 7.880, b 11.362, c 14.531, α 70.2, β 83.8, γ 78.0
Cs 0.762 0.783 0.227
Cs 0.903 0.221 0.863
Cs 0.011 0.785 0.474
Cs 0.150 0.224 0.115
Cs 0.260 0.785 0.722
Cs 0.941 0.562 0.904
Cs 0.511 0.783 0.976
Cs 0.398 0.228 0.365
Rb 0.192 0.560 0.158
Rb 0.220 0.448 0.682
Rb 0.652 0.226 0.614
Rb 0.443 0.559 0.408
Rb 0.470 0.448 0.932
Rb 0.691 0.556 0.654
Rb 0.719 0.449 0.185
Rb 0.970 0.448 0.435
Ag 0.162 0.192 0.622
Ag 0.255 0.814 0.219
Ag 0.417 0.189 0.871
Ag 0.505 0.816 0.469
Ag 0.652 0.192 0.125
Ag 0.749 0.815 0.713
Ag 0.906 0.195 0.373
Ag 0.003 0.817 0.967
Br 0.325 0.055 0.779
Br 0.097 0.950 0.060
Br 0.570 0.055 0.032
Br 0.344 0.951 0.309
Br 0.816 0.059 0.282
Br 0.590 0.958 0.556
Br 0.058 0.059 0.534
Br 0.843 0.948 0.807
F 0.309 0.352 0.525
F 0.932 0.350 0.641
F 0.726 0.653 0.447
F 0.114 0.651 0.320
F 0.553 0.350 0.765
F 0.193 0.350 0.892
F 0.972 0.655 0.688
F 0.362 0.653 0.568
F 0.796 0.351 0.023
F 0.433 0.357 0.142
F 0.234 0.656 0.950
F 0.600 0.654 0.811
F 0.686 0.354 0.399
F 0.048 0.357 0.272
F 0.477 0.651 0.199
F 0.862 0.656 0.074
Cs has 7 or 8 Br/F at 2.82–4.06 Å; Rb has 6 or 8 Br/F at 2.71–3.71 Å; Ag has 4 Br/F at 2.33–2.60 Å.
Volume 24.93 Å³/atom. Energy +4.1 meV/atom.
By those neighbours, the Cs polyhedra share corners, edges and faces with one another and form a three-dimensional network; the Rb polyhedra share corners and edges with one another and form sheets; the Ag polyhedra share corners with one another and form chains. All the bonds between cations and anions together form a three-dimensional network.

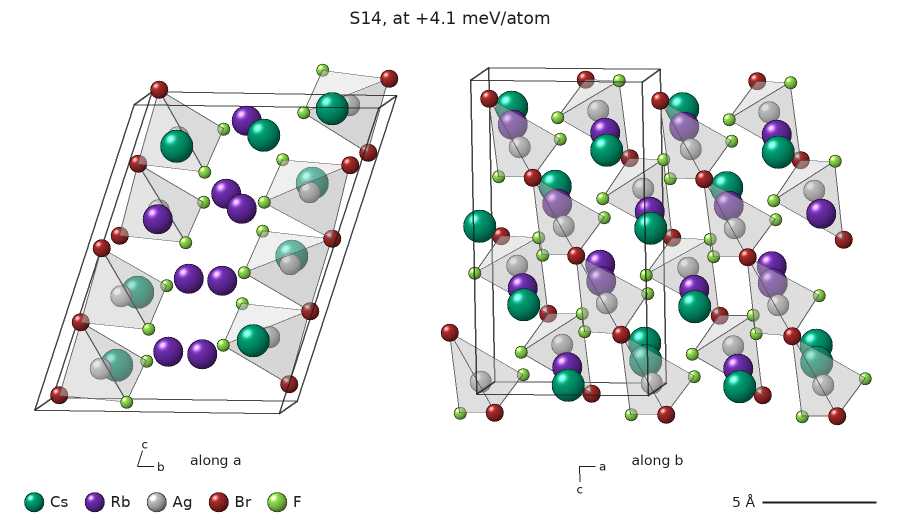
S14, at +4.1 meV/atom, seen along a (left) and along b (right), with its conventional cell outlined. Polyhedra are drawn round Ag, and the bonds of Cs and Rb are left out.

S15, with 48 atoms in the cell that was calculated:
P1; a 7.878, b 11.364, c 14.532, α 70.2, β 83.8, γ 78.0
Cs 0.646 0.780 0.100
Cs 0.036 0.221 0.987
Cs 0.896 0.781 0.347
Cs 0.284 0.224 0.237
Cs 0.144 0.782 0.596
Cs 0.826 0.559 0.778
Cs 0.395 0.782 0.849
Cs 0.535 0.223 0.489
Rb 0.078 0.556 0.031
Rb 0.354 0.445 0.806
Rb 0.787 0.221 0.738
Rb 0.326 0.557 0.279
Rb 0.604 0.446 0.057
Rb 0.577 0.555 0.529
Rb 0.854 0.446 0.308
Rb 0.105 0.445 0.557
Ag 0.300 0.186 0.745
Ag 0.137 0.813 0.089
Ag 0.540 0.188 0.998
Ag 0.388 0.811 0.341
Ag 0.791 0.193 0.246
Ag 0.635 0.815 0.589
Ag 0.043 0.191 0.495
Ag 0.889 0.813 0.842
Br 0.461 0.053 0.903
Br 0.979 0.952 0.930
Br 0.702 0.055 0.156
Br 0.230 0.947 0.181
Br 0.950 0.056 0.404
Br 0.476 0.951 0.430
Br 0.195 0.054 0.656
Br 0.729 0.947 0.683
F 0.445 0.348 0.648
F 0.069 0.343 0.764
F 0.611 0.648 0.321
F 0.997 0.650 0.192
F 0.683 0.344 0.891
F 0.320 0.353 0.015
F 0.858 0.654 0.562
F 0.247 0.648 0.442
F 0.933 0.354 0.144
F 0.569 0.355 0.266
F 0.119 0.652 0.824
F 0.485 0.654 0.686
F 0.822 0.349 0.523
F 0.184 0.354 0.395
F 0.360 0.649 0.071
F 0.747 0.652 0.948
Cs has 6 or 8 Br/F at 2.82–3.79 Å; Rb has 6 or 8 Br/F at 2.72–3.69 Å; Ag has 4 Br/F at 2.33–2.59 Å.
Volume 24.93 Å³/atom. Energy +4.1 meV/atom.

S106, with 12 atoms in the cell that was calculated:
Pma2; a 7.757, b 3.911, c 10.001, α 90.0, β 90.0, γ 90.0
Cs 2a 0.500 0.000 0.558
Rb 2c 0.250 0.500 0.908
Ag 2a 0.500 0.000 0.178
Br 2c 0.250 0.410 0.263
F 2a 0.500 0.000 0.951
F 2c 0.250 0.501 0.644
Cs has 6 Br/F at 2.88–3.88 Å (uncounted ones from 3.94); Rb has 6 Br/F at 2.64–3.57 Å; Ag has 5 Br/F at 2.27–3.13 Å.
Volume 25.29 Å³/atom. Energy +8.7 meV/atom.
By those neighbours, the Cs polyhedra share corners, edges and faces with one another and form sheets; the Rb polyhedra share corners and edges with one another and form sheets; the Ag polyhedra share corners and edges with one another and form sheets. All the bonds between cations and anions together form a three-dimensional network.

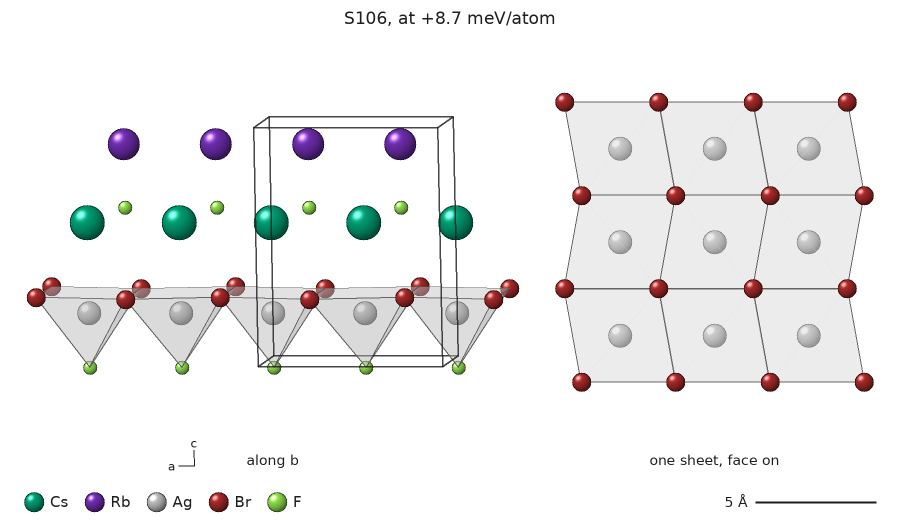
S106, at +8.7 meV/atom, seen along b (left) and as one sheet, face on (right), with its conventional cell outlined. Polyhedra are drawn round Ag, and the bonds of Cs and Rb are left out.

S117, with 54 atoms in the cell that was calculated:
P1; a 3.902, b 15.342, c 23.148, α 79.5, β 89.8, γ 89.9
Cs 0.002 0.636 0.694
Cs 0.003 0.414 0.806
Cs 0.003 0.192 0.916
Cs 0.998 0.302 0.361
Cs 0.001 0.080 0.472
Cs 0.000 0.858 0.583
Cs 0.001 0.969 0.027
Cs 0.999 0.747 0.139
Cs 0.999 0.524 0.250
Rb 0.502 0.296 0.189
Rb 0.503 0.742 0.966
Rb 0.502 0.519 0.077
Rb 0.506 0.964 0.854
Rb 0.508 0.408 0.633
Rb 0.512 0.186 0.744
Rb 0.500 0.629 0.522
Rb 0.502 0.074 0.300
Rb 0.502 0.852 0.411
Ag 0.004 0.763 0.820
Ag 0.005 0.540 0.932
Ag 0.004 0.318 0.043
Ag 0.982 0.426 0.488
Ag 0.042 0.207 0.597
Ag 0.007 0.986 0.708
Ag 0.003 0.095 0.154
Ag 0.006 0.872 0.265
Ag 0.004 0.649 0.377
Br 0.593 0.178 0.070
Br 0.593 0.623 0.848
Br 0.416 0.401 0.959
Br 0.415 0.846 0.736
Br 0.523 0.289 0.515
Br 0.583 0.069 0.625
Br 0.417 0.510 0.404
Br 0.415 0.956 0.181
Br 0.594 0.733 0.293
F 0.502 0.829 0.054
F 0.005 0.838 0.896
F 0.498 0.607 0.165
F 0.003 0.616 0.007
F 0.501 0.384 0.277
F 0.002 0.393 0.118
F 0.501 0.496 0.721
F 0.002 0.503 0.562
F 0.505 0.274 0.832
F 0.015 0.282 0.673
F 0.501 0.052 0.943
F 0.009 0.061 0.784
F 0.500 0.162 0.387
F 0.002 0.171 0.229
F 0.500 0.940 0.499
F 0.002 0.948 0.341
F 0.503 0.718 0.610
F 0.002 0.726 0.452
Cs has 6 to 8 Br/F at 2.88–4.18 Å (uncounted ones from 3.94); Rb has 6 Br/F at 2.64–3.57 Å; Ag has 5 Br/F at 2.26–3.15 Å.
Volume 25.23 Å³/atom. Energy +9.5 meV/atom.
By those neighbours, the Cs polyhedra share corners, edges and faces with one another and form sheets; the Rb polyhedra share corners and edges with one another and form sheets; the Ag polyhedra share corners and edges with one another and form sheets. All the bonds between cations and anions together form a three-dimensional network.

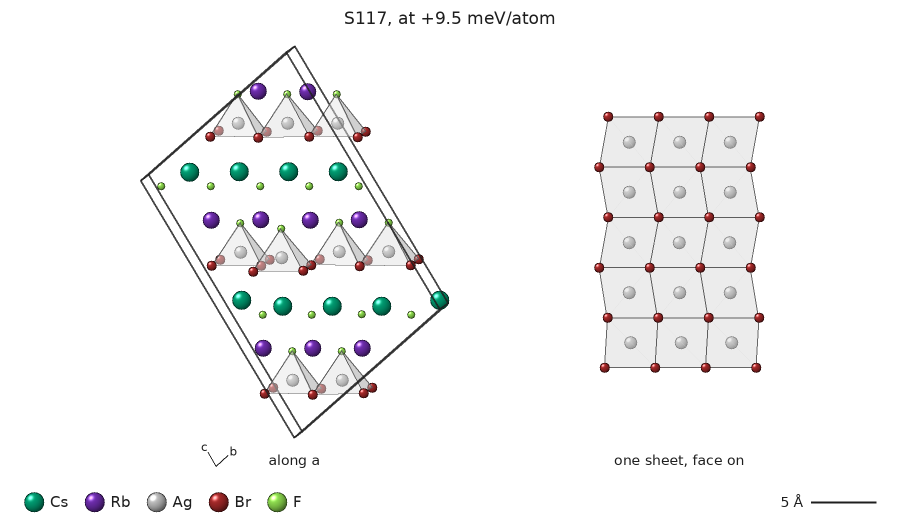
S117, at +9.5 meV/atom, seen along a (left) and as one sheet, face on (right), with its conventional cell outlined. Polyhedra are drawn round Ag, and the bonds of Cs and Rb are left out.

S132, with 24 atoms in the cell that was calculated:
P1; a 3.926, b 7.796, c 20.123, α 95.1, β 90.3, γ 90.0
Cs 0.387 0.947 0.980
Cs 0.411 0.333 0.485
Cs 0.387 0.446 0.980
Cs 0.393 0.834 0.485
Rb 0.904 0.621 0.656
Rb 0.891 0.238 0.153
Rb 0.904 0.121 0.656
Rb 0.892 0.737 0.153
Ag 0.395 0.518 0.289
Ag 0.407 0.401 0.790
Ag 0.398 0.018 0.288
Ag 0.408 0.901 0.790
Br 0.002 0.661 0.831
Br 0.975 0.276 0.326
Br 0.811 0.161 0.832
Br 0.821 0.776 0.326
F 0.392 0.492 0.174
F 0.405 0.375 0.676
F 0.903 0.593 0.524
F 0.890 0.206 0.021
F 0.393 0.992 0.174
F 0.404 0.875 0.676
F 0.903 0.092 0.524
F 0.887 0.706 0.021
Cs has 6 Br/F at 2.85–3.93 Å (uncounted ones from 3.83); Rb has 6 Br/F at 2.64–3.54 Å; Ag has 5 Br/F at 2.28–3.17 Å.
Volume 25.56 Å³/atom. Energy +10.5 meV/atom.
By those neighbours, the Cs polyhedra share corners, edges and faces with one another and form sheets; the Rb polyhedra share corners and edges with one another and form sheets; the Ag polyhedra share corners and edges with one another and form sheets. All the bonds between cations and anions together form a three-dimensional network.

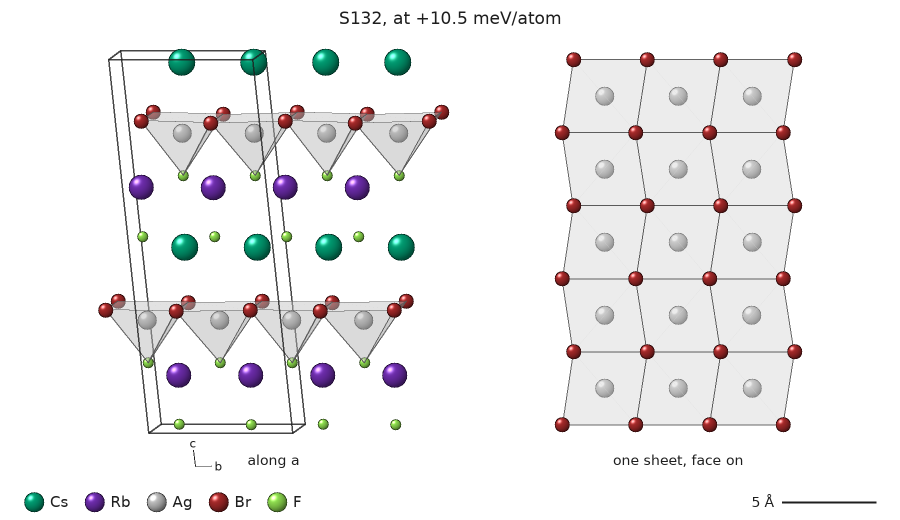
S132, at +10.5 meV/atom, seen along a (left) and as one sheet, face on (right), with its conventional cell outlined. Polyhedra are drawn round Ag, and the bonds of Cs and Rb are left out.

S164, with 48 atoms in the cell that was calculated:
P1; a 7.765, b 7.837, c 20.369, α 91.0, β 100.4, γ 90.0
Cs 0.592 0.581 0.015
Cs 0.326 0.585 0.513
Cs 0.095 0.581 0.016
Cs 0.761 0.823 0.839
Cs 0.590 0.083 0.013
Cs 0.326 0.085 0.511
Cs 0.095 0.083 0.013
Cs 0.829 0.082 0.515
Rb 0.494 0.827 0.338
Rb 0.258 0.821 0.836
Rb 0.995 0.827 0.339
Rb 0.818 0.583 0.499
Rb 0.495 0.326 0.339
Rb 0.259 0.325 0.838
Rb 0.994 0.326 0.338
Rb 0.759 0.323 0.837
Ag 0.682 0.570 0.206
Ag 0.447 0.561 0.700
Ag 0.181 0.568 0.204
Ag 0.941 0.567 0.697
Ag 0.681 0.070 0.203
Ag 0.440 0.063 0.702
Ag 0.180 0.069 0.204
Ag 0.952 0.073 0.702
Br 0.410 0.866 0.160
Br 0.172 0.859 0.659
Br 0.912 0.773 0.164
Br 0.670 0.764 0.654
Br 0.413 0.367 0.162
Br 0.172 0.359 0.657
Br 0.913 0.274 0.162
Br 0.672 0.264 0.662
F 0.735 0.576 0.319
F 0.560 0.829 0.469
F 0.492 0.565 0.813
F 0.321 0.827 0.968
F 0.235 0.575 0.318
F 0.051 0.826 0.470
F 0.002 0.565 0.811
F 0.826 0.830 0.978
F 0.734 0.075 0.316
F 0.562 0.337 0.471
F 0.491 0.078 0.815
F 0.322 0.331 0.971
F 0.235 0.076 0.318
F 0.050 0.336 0.470
F 0.006 0.079 0.815
F 0.822 0.332 0.970
Cs has 6 to 8 Br/F at 2.78–4.16 Å (uncounted ones from 3.87); Rb has 5 or 6 Br/F at 2.63–3.80 Å (uncounted ones from 3.59); Ag has 4 or 5 Br/F at 2.27–3.18 Å (uncounted ones from 3.18).
Volume 25.39 Å³/atom. Energy +11.4 meV/atom.
By those neighbours, the Cs polyhedra share corners, edges and faces with one another and form sheets; the Rb polyhedra share corners and edges with one another and form sheets; the Ag polyhedra share corners and edges with one another and form sheets. All the bonds between cations and anions together form a three-dimensional network.

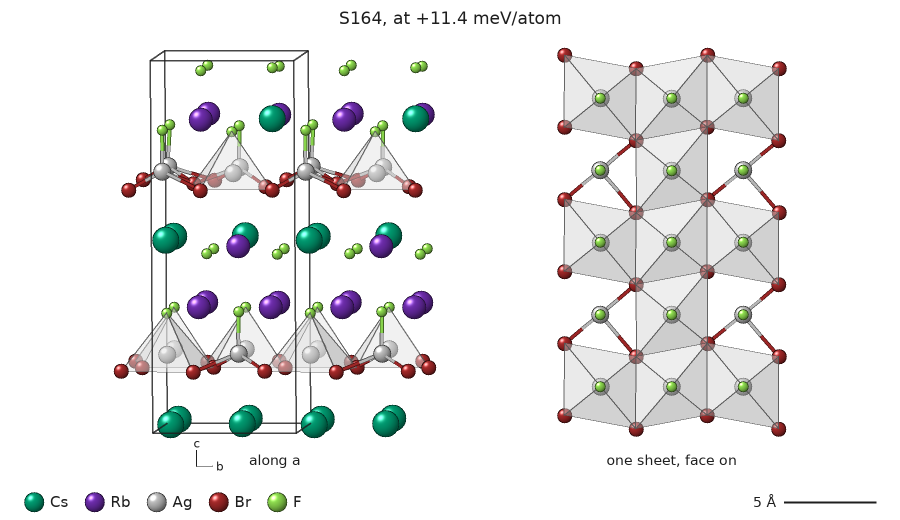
S164, at +11.4 meV/atom, seen along a (left) and as one sheet, face on (right), with its conventional cell outlined. Polyhedra are drawn round Ag where four to nine neighbours enclose it, and the bonds of Cs and Rb are left out.

S169, with 48 atoms in the cell that was calculated:
P1; a 7.776, b 7.854, c 20.356, α 100.7, β 90.4, γ 90.0
Cs 0.495 0.941 0.779
Cs 0.991 0.941 0.780
Cs 0.984 0.253 0.278
Cs 0.738 0.088 0.452
Cs 0.486 0.251 0.274
Cs 0.495 0.440 0.777
Cs 0.991 0.440 0.777
Cs 0.981 0.748 0.274
Rb 0.246 0.772 0.951
Rb 0.745 0.773 0.953
Rb 0.238 0.086 0.451
Rb 0.246 0.273 0.950
Rb 0.746 0.275 0.954
Rb 0.738 0.588 0.454
Rb 0.483 0.756 0.286
Rb 0.239 0.587 0.448
Ag 0.000 0.406 0.586
Ag 0.483 0.404 0.587
Ag 0.498 0.591 0.089
Ag 0.001 0.587 0.087
Ag 0.991 0.900 0.589
Ag 0.489 0.900 0.588
Ag 0.495 0.088 0.086
Ag 0.999 0.084 0.086
Br 0.741 0.113 0.636
Br 0.240 0.208 0.626
Br 0.245 0.313 0.124
Br 0.749 0.414 0.132
Br 0.742 0.612 0.631
Br 0.242 0.710 0.628
Br 0.250 0.815 0.129
Br 0.747 0.914 0.130
F 0.495 0.033 0.972
F 0.244 0.708 0.819
F 0.997 0.032 0.972
F 0.744 0.711 0.822
F 0.998 0.355 0.472
F 0.728 0.012 0.313
F 0.480 0.355 0.474
F 0.239 0.016 0.318
F 0.496 0.534 0.975
F 0.244 0.210 0.818
F 0.997 0.534 0.974
F 0.744 0.214 0.823
F 0.995 0.841 0.475
F 0.728 0.528 0.321
F 0.482 0.842 0.474
F 0.240 0.526 0.314
Cs has 6 or 7 Br/F at 2.77–4.12 Å (uncounted ones from 3.85); Rb has 5 or 6 Br/F at 2.63–3.77 Å (uncounted ones from 3.77); Ag has 4 Br/F at 2.27–3.13 Å (uncounted ones from 3.17).
Volume 25.45 Å³/atom. Energy +11.6 meV/atom.
By those neighbours, the Cs polyhedra share corners, edges and faces with one another and form sheets; the Rb polyhedra share corners and edges with one another and form sheets; the Ag polyhedra share corners and edges with one another and form sheets. All the bonds between cations and anions together form a three-dimensional network.

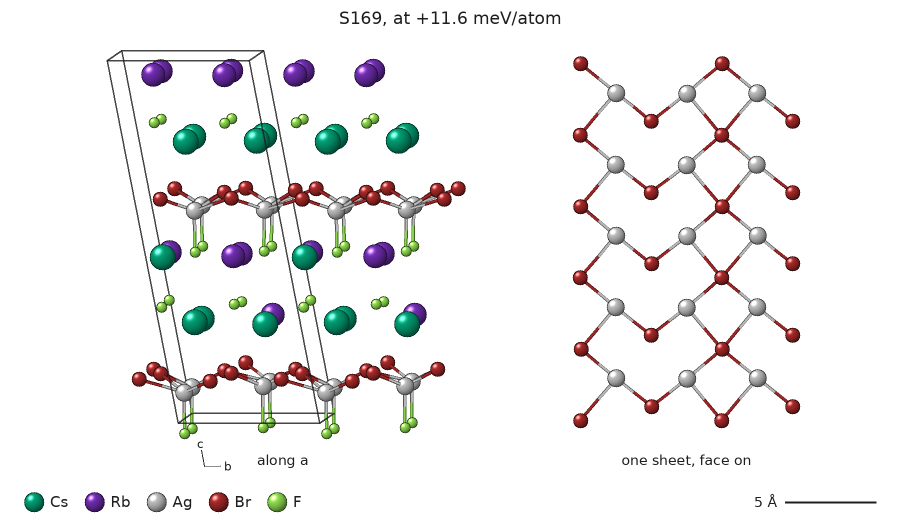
S169, at +11.6 meV/atom, seen along a (left) and as one sheet, face on (right), with its conventional cell outlined. The bonds of Cs and Rb are left out.

S326, with 24 atoms in the cell that was calculated:
P1; a 4.006, b 7.894, c 19.439, α 83.8, β 87.3, γ 89.9
Cs 0.228 0.155 0.760
Cs 0.303 0.245 0.420
Cs 0.230 0.652 0.752
Cs 0.302 0.744 0.426
Rb 0.767 0.448 0.583
Rb 0.835 0.037 0.257
Rb 0.766 0.952 0.587
Rb 0.843 0.541 0.257
Ag 0.369 0.833 0.112
Ag 0.746 0.038 0.954
Ag 0.372 0.330 0.115
Ag 0.160 0.513 0.967
Br 0.956 0.092 0.084
Br 0.259 0.845 0.919
Br 0.794 0.587 0.083
Br 0.663 0.360 0.906
F 0.738 0.409 0.717
F 0.271 0.204 0.565
F 0.809 0.504 0.395
F 0.345 0.795 0.233
F 0.737 0.916 0.722
F 0.270 0.705 0.572
F 0.809 0.999 0.394
F 0.343 0.295 0.236
Cs has 5 to 8 Br/F at 2.81–4.15 Å (uncounted ones from 3.55); Rb has 5 or 6 Br/F at 2.59–3.37 Å; Ag has 4 or 5 Br/F at 2.32–3.12 Å.
Volume 25.43 Å³/atom. Energy +17.4 meV/atom.
By those neighbours, the Cs polyhedra share corners, edges and faces with one another and form sheets; the Rb polyhedra share corners and edges with one another and form sheets; the Ag polyhedra share corners and edges with one another and form sheets. All the bonds between cations and anions together form a three-dimensional network.

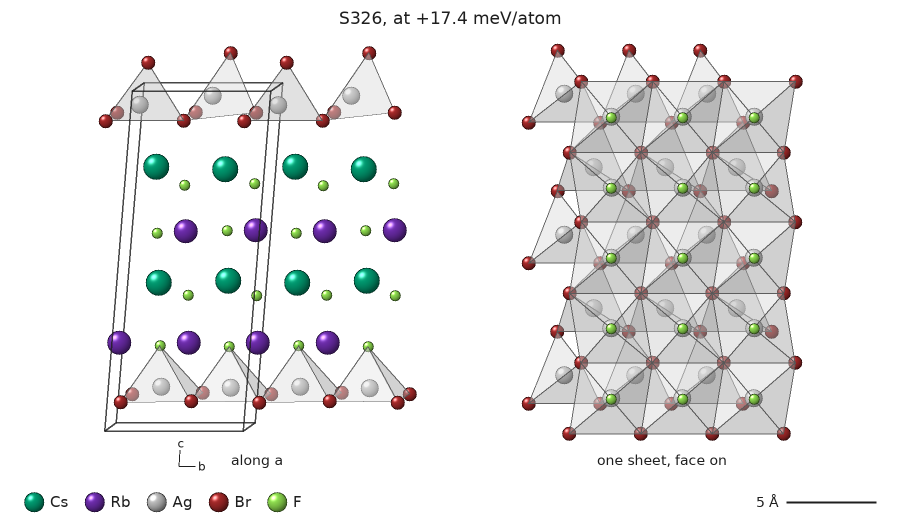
S326, at +17.4 meV/atom, seen along a (left) and as one sheet, face on (right), with its conventional cell outlined. Polyhedra are drawn round Ag, and the bonds of Cs and Rb are left out.

The lowest state's formation energy from the elements is -2.031 eV per atom. It lies at +24.1 meV/atom against the lowest mixture of the competing phases that were tried. At 0 K in this potential, CsRbAgBrF2 is unstable against decomposition into AgBr, CsF and RbF. In this potential, at 100, 200, 300, 450, 600, 750 and 900 K CsRbAgBrF2 is unstable, and would split into AgBr, CsF and RbF.
